# The search for the structures of In3Ag3N4O16

The nominal charges in In3Ag3N4O16 are In +3, Ag +1, N +5 and O -2. A search relaxed 38331 starts, in cells of up to 52 atoms, and found 5136 distinct states, numbered from the lowest. These energies come from a learned interatomic potential, not from DFT, and are for static structures at zero pressure. They are in meV per atom above the lowest state. A structure is given by its space group, its conventional cell in Å and degrees, and one atom of each site, with its Wyckoff position and fractional coordinates. Wave vectors and meshes refer to the primitive cell that was calculated, which isn't always the one printed. An atom's neighbours are those within 1.2 times the distance of its nearest, with each distance scaled by the two atoms' covalent radii, and any within the sum of those radii.

## The course of the search

Of the states, 24 lie within 5 meV/atom of the lowest, 53 within 10, 284 within 25, 1024 within 50 and 3464 within 100. After the first search, 3 more lineages each began from starts of their own, and then all were merged. Before the merger the first search ended at +5.0 meV/atom, and the others at +14.5, +12.2 and +1.5. No start reached the lowest state directly: it came from changing or reordering another, so a lower state may well exist. Within 50 meV/atom of it, starts reached 1024 states, 640 of them only once and 36 twice. By the Chao1 estimate about 5526 more in that range were missed.

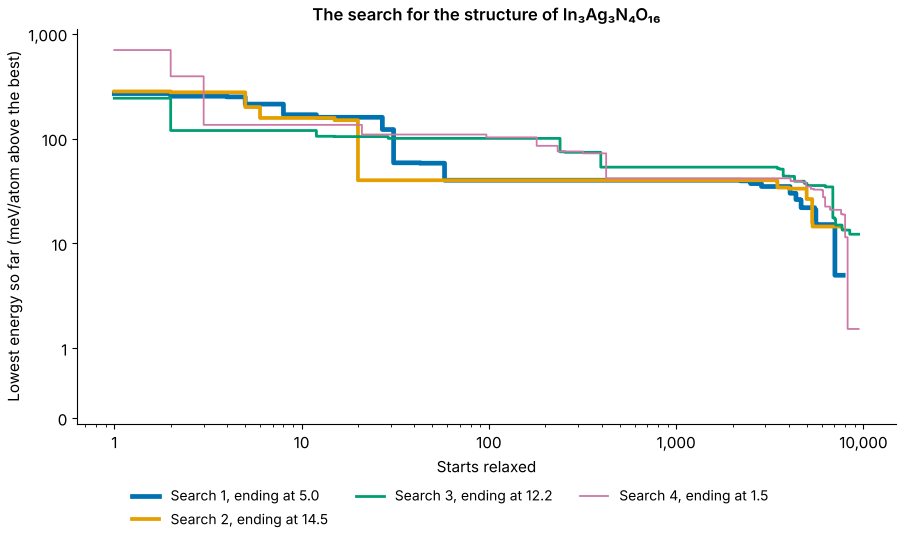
The lowest energy against the number of starts in 4 independent searches, which ended at 5.0, 14.5, 12.2 and 1.5 meV/atom above the lowest state. They were then merged, and 3,960 more starts, not shown, lowered it by 1.5 meV/atom. The energy axis is linear up to 1 meV/atom and logarithmic above.

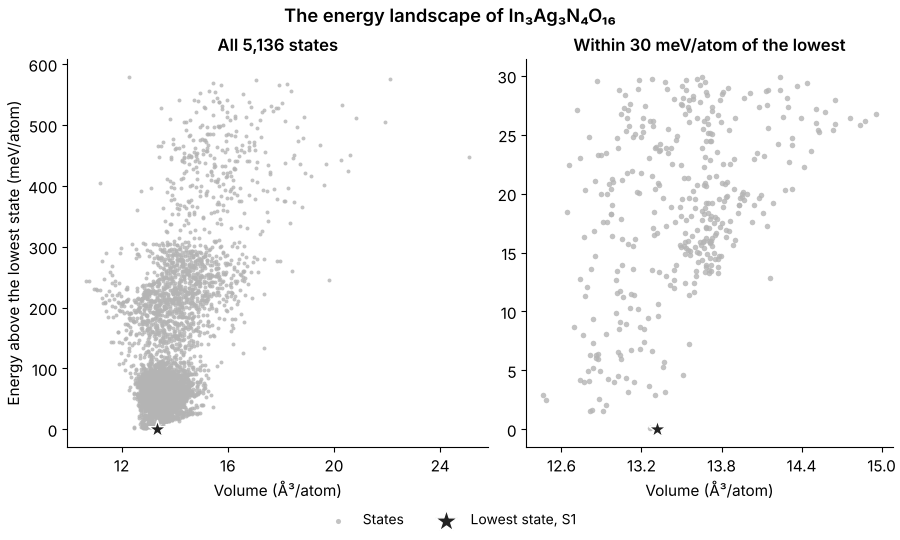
The energy and volume of the 5,136 states that the search relaxed fully, of which 375 lie within 30 meV/atom of the lowest. The lowest, S1, has space group P1 and 13.32 Å³/atom. Only the lower starts were followed to the end, so high states are under-counted.

## The low-lying structures

S1, with 52 atoms in the cell that was calculated:
P1; a 5.821, b 10.536, c 11.897, α 108.0, β 93.0, γ 91.2
In 0.819 0.603 0.234
In 0.907 0.879 0.177
In 0.435 0.108 0.276
In 0.843 0.225 0.159
In 0.319 0.397 0.257
In 0.371 0.759 0.251
Ag 0.754 0.713 0.666
Ag 0.010 0.099 0.597
Ag 0.477 0.933 0.982
Ag 0.500 0.375 0.767
Ag 0.847 0.375 0.454
Ag 0.115 0.484 0.015
N 0.514 0.131 0.518
N 0.906 0.164 0.879
N 0.422 0.224 0.957
N 0.061 0.783 0.474
N 0.344 0.542 0.530
N 0.572 0.627 0.979
N 0.006 0.838 0.894
N 0.983 0.435 0.718
O 0.062 0.687 0.150
O 0.673 0.105 0.446
O 0.705 0.035 0.161
O 0.940 0.077 0.786
O 0.318 0.150 0.478
O 0.561 0.742 0.057
O 0.554 0.137 0.622
O 0.837 0.276 0.883
O 0.718 0.807 0.291
O 0.240 0.939 0.248
O 0.317 0.302 0.914
O 0.226 0.836 0.440
O 0.457 0.110 0.895
O 0.960 0.849 0.561
O 0.072 0.876 0.003
O 0.001 0.662 0.422
O 0.161 0.211 0.237
O 0.538 0.578 0.506
O 0.472 0.567 0.246
O 0.660 0.535 0.010
O 0.235 0.446 0.450
O 0.950 0.136 0.975
O 0.259 0.594 0.624
O 0.492 0.610 0.878
O 0.613 0.294 0.296
O 0.979 0.423 0.189
O 0.147 0.829 0.820
O 0.119 0.345 0.674
O 0.796 0.810 0.865
O 0.023 0.518 0.816
O 0.491 0.264 0.066
O 0.796 0.440 0.658
In has 5 or 6 O at 2.02–2.39 Å (uncounted ones from 2.44); Ag has 3 or 6 O at 2.20–2.75 Å (uncounted ones from 2.76); N has 3 O at 1.22–1.29 Å.
Volume 13.32 Å³/atom. Energy 0.0 meV/atom.
By those neighbours, the In polyhedra share corners and edges with one another and form sheets; the Ag polyhedra share corners with one another and form chains; no two N share an anion. All the bonds between cations and anions together form a three-dimensional network.

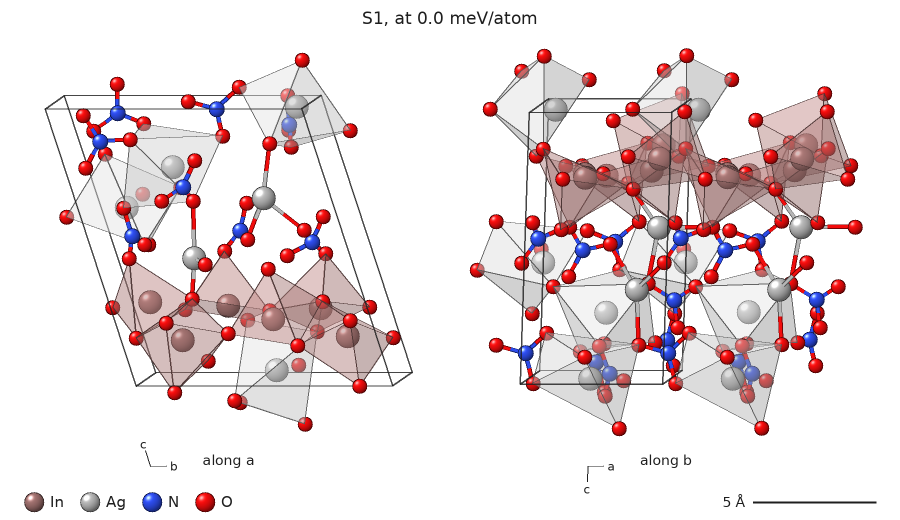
S1, at 0.0 meV/atom, seen along a (left) and along b (right), with its conventional cell outlined. Polyhedra are drawn round In and Ag where four to nine neighbours enclose it.

S2, with 52 atoms in the cell that was calculated:
P1; a 5.859, b 10.550, c 12.426, α 113.9, β 99.6, γ 90.8
In 0.658 0.601 0.225
In 0.746 0.880 0.186
In 0.290 0.115 0.274
In 0.673 0.217 0.157
In 0.168 0.403 0.257
In 0.223 0.770 0.264
Ag 0.674 0.764 0.662
Ag 0.915 0.129 0.667
Ag 0.302 0.913 0.970
Ag 0.338 0.341 0.769
Ag 0.736 0.406 0.458
Ag 0.946 0.470 0.019
N 0.435 0.171 0.515
N 0.667 0.125 0.881
N 0.196 0.192 0.937
N 0.972 0.812 0.482
N 0.234 0.573 0.528
N 0.373 0.608 0.977
N 0.806 0.812 0.909
N 0.798 0.433 0.709
O 0.897 0.684 0.156
O 0.557 0.115 0.437
O 0.536 0.028 0.161
O 0.679 0.038 0.780
O 0.250 0.216 0.488
O 0.376 0.732 0.054
O 0.502 0.179 0.619
O 0.613 0.244 0.900
O 0.577 0.814 0.293
O 0.091 0.952 0.267
O 0.094 0.272 0.896
O 0.133 0.863 0.454
O 0.211 0.071 0.869
O 0.894 0.884 0.573
O 0.892 0.854 0.019
O 0.893 0.687 0.422
O 0.012 0.209 0.225
O 0.412 0.613 0.503
O 0.317 0.568 0.240
O 0.470 0.520 0.009
O 0.111 0.465 0.444
O 0.715 0.090 0.969
O 0.174 0.630 0.624
O 0.271 0.575 0.873
O 0.471 0.304 0.291
O 0.813 0.418 0.184
O 0.941 0.809 0.839
O 0.941 0.352 0.656
O 0.597 0.775 0.869
O 0.778 0.453 0.812
O 0.280 0.239 0.048
O 0.670 0.488 0.652
In has 5 O at 2.03–2.40 Å (uncounted ones from 2.48); Ag has 3 to 7 O at 2.22–2.77 Å (uncounted ones from 2.78); N has 3 O at 1.21–1.29 Å.
Volume 13.26 Å³/atom. Energy +0.1 meV/atom.
By those neighbours, the In polyhedra share corners and edges with one another and form sheets; the Ag polyhedra share corners and edges with one another and form isolated groups and chains; no two N share an anion. All the bonds between cations and anions together form a three-dimensional network.

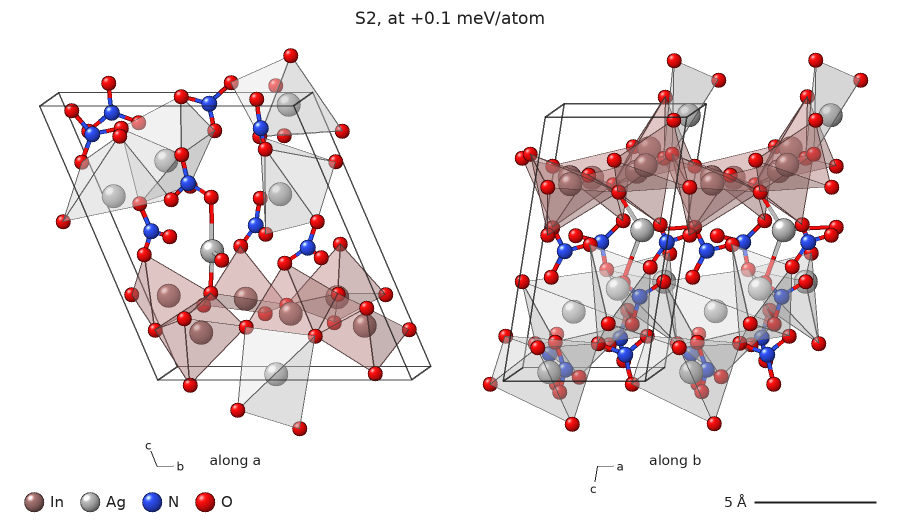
S2, at +0.1 meV/atom, seen along a (left) and along b (right), with its conventional cell outlined. Polyhedra are drawn round In and Ag where four to nine neighbours enclose it.

S3, with 52 atoms in the cell that was calculated:
P1; a 6.007, b 10.470, c 11.850, α 113.1, β 100.2, γ 91.0
In 0.629 0.610 0.236
In 0.738 0.904 0.208
In 0.261 0.112 0.261
In 0.645 0.223 0.156
In 0.134 0.402 0.246
In 0.192 0.764 0.251
Ag 0.614 0.798 0.680
Ag 0.099 0.082 0.537
Ag 0.318 0.897 0.937
Ag 0.422 0.341 0.745
Ag 0.711 0.423 0.457
Ag 0.844 0.495 0.989
N 0.605 0.144 0.502
N 0.583 0.125 0.868
N 0.137 0.204 0.962
N 0.929 0.802 0.499
N 0.219 0.577 0.542
N 0.337 0.606 0.968
N 0.834 0.838 0.935
N 0.924 0.392 0.704
O 0.855 0.698 0.159
O 0.733 0.123 0.426
O 0.513 0.026 0.156
O 0.509 0.033 0.764
O 0.402 0.174 0.472
O 0.249 0.710 0.037
O 0.668 0.141 0.605
O 0.557 0.250 0.893
O 0.537 0.822 0.294
O 0.080 0.965 0.296
O 0.095 0.326 0.030
O 0.096 0.823 0.455
O 0.051 0.146 0.852
O 0.895 0.892 0.597
O 0.926 0.906 0.048
O 0.804 0.689 0.445
O 0.979 0.210 0.227
O 0.422 0.597 0.535
O 0.299 0.579 0.258
O 0.440 0.528 0.015
O 0.094 0.476 0.451
O 0.684 0.093 0.956
O 0.142 0.649 0.633
O 0.321 0.581 0.857
O 0.433 0.304 0.286
O 0.779 0.427 0.191
O 0.935 0.834 0.851
O 0.057 0.352 0.628
O 0.642 0.774 0.907
O 0.977 0.388 0.808
O 0.275 0.145 0.016
O 0.739 0.434 0.671
In has 5 or 6 O at 2.04–2.46 Å; Ag has 4 to 7 O at 2.26–2.85 Å (uncounted ones from 2.77); N has 3 O at 1.21–1.28 Å.
Volume 12.91 Å³/atom. Energy +1.5 meV/atom.
By those neighbours, the In polyhedra share corners and edges with one another and form sheets; the Ag polyhedra share corners with one another and form isolated groups and sheets; no two N share an anion. All the bonds between cations and anions together form a three-dimensional network.

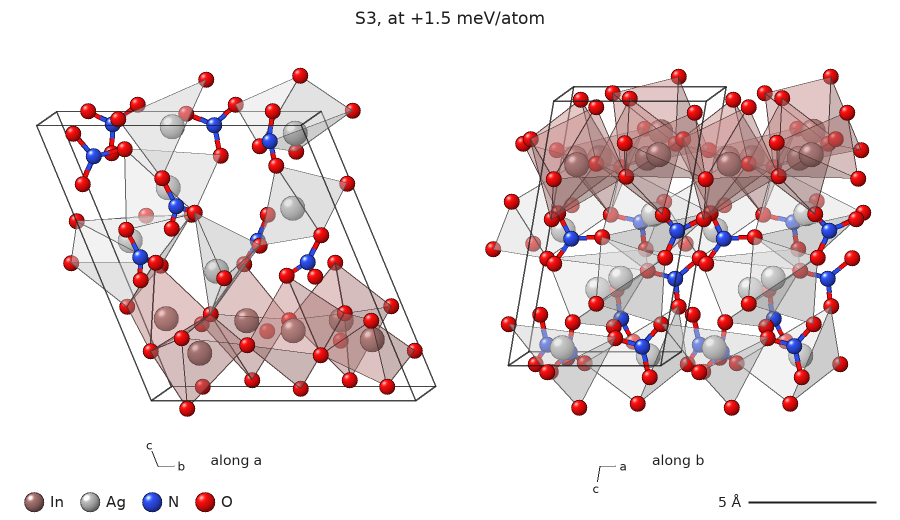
S3, at +1.5 meV/atom, seen along a (left) and along b (right), with its conventional cell outlined. Polyhedra are drawn round In and Ag.

S4, with 52 atoms in the cell that was calculated:
P1; a 6.018, b 10.342, c 11.991, α 115.0, β 98.3, γ 91.3
In 0.705 0.640 0.271
In 0.765 0.868 0.155
In 0.308 0.105 0.240
In 0.721 0.241 0.177
In 0.198 0.425 0.280
In 0.239 0.756 0.230
Ag 0.617 0.895 0.656
Ag 0.936 0.142 0.416
Ag 0.297 0.856 0.882
Ag 0.280 0.287 0.752
Ag 0.737 0.450 0.470
Ag 0.841 0.468 0.981
N 0.498 0.114 0.510
N 0.621 0.144 0.910
N 0.148 0.179 0.981
N 0.007 0.837 0.513
N 0.289 0.620 0.569
N 0.304 0.589 0.944
N 0.816 0.792 0.904
N 0.809 0.377 0.697
O 0.899 0.674 0.147
O 0.532 0.153 0.426
O 0.590 0.037 0.156
O 0.552 0.125 0.801
O 0.307 0.118 0.539
O 0.309 0.711 0.037
O 0.659 0.076 0.561
O 0.603 0.265 0.000
O 0.581 0.833 0.276
O 0.103 0.950 0.254
O 0.089 0.298 0.055
O 0.148 0.802 0.441
O 0.108 0.140 0.868
O 0.047 0.935 0.617
O 0.975 0.865 0.990
O 0.814 0.763 0.477
O 0.033 0.229 0.268
O 0.486 0.648 0.558
O 0.364 0.585 0.257
O 0.379 0.487 0.962
O 0.173 0.508 0.485
O 0.707 0.051 0.935
O 0.201 0.699 0.657
O 0.228 0.577 0.839
O 0.477 0.313 0.289
O 0.857 0.460 0.252
O 0.825 0.756 0.794
O 0.924 0.369 0.614
O 0.642 0.758 0.939
O 0.898 0.343 0.782
O 0.249 0.102 0.026
O 0.617 0.417 0.695
In has 5 or 6 O at 2.04–2.43 Å (uncounted ones from 2.48); Ag has 3 to 8 O at 2.19–2.89 Å (uncounted ones from 2.67); N has 3 O at 1.21–1.29 Å.
Volume 12.81 Å³/atom. Energy +1.6 meV/atom.
By those neighbours, the In polyhedra share corners and edges with one another and form sheets; the Ag polyhedra share corners and edges with one another and form sheets; no two N share an anion. All the bonds between cations and anions together form a three-dimensional network.

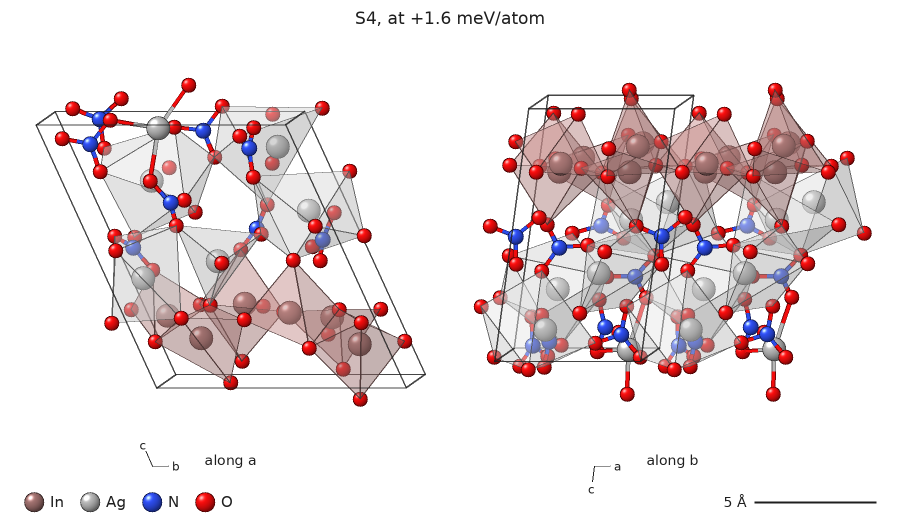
S4, at +1.6 meV/atom, seen along a (left) and along b (right), with its conventional cell outlined. Polyhedra are drawn round In and Ag where four to nine neighbours enclose it.

S5, with 52 atoms in the cell that was calculated:
P1; a 6.022, b 10.356, c 12.043, α 64.7, β 79.9, γ 88.7
In 0.702 0.626 0.732
In 0.766 0.283 0.842
In 0.305 0.131 0.760
In 0.714 0.934 0.823
In 0.194 0.850 0.721
In 0.237 0.470 0.771
Ag 0.558 0.728 0.374
Ag 0.952 0.270 0.578
Ag 0.293 0.033 0.112
Ag 0.290 0.457 0.249
Ag 0.729 0.021 0.524
Ag 0.841 0.522 0.016
N 0.513 0.391 0.495
N 0.607 0.762 0.112
N 0.153 0.794 0.017
N 0.001 0.680 0.485
N 0.275 0.954 0.429
N 0.313 0.360 0.052
N 0.825 0.123 0.086
N 0.819 0.319 0.302
O 0.897 0.470 0.851
O 0.534 0.263 0.574
O 0.582 0.114 0.847
O 0.547 0.655 0.211
O 0.327 0.428 0.464
O 0.280 0.318 0.970
O 0.683 0.473 0.450
O 0.634 0.747 0.010
O 0.578 0.439 0.726
O 0.105 0.303 0.741
O 0.114 0.744 0.943
O 0.141 0.647 0.557
O 0.099 0.725 0.130
O 0.045 0.687 0.380
O 0.963 0.116 0.997
O 0.802 0.711 0.524
O 0.030 0.033 0.736
O 0.474 0.918 0.436
O 0.363 0.671 0.735
O 0.397 0.483 0.017
O 0.160 0.975 0.519
O 0.643 0.880 0.108
O 0.186 0.967 0.342
O 0.262 0.276 0.162
O 0.476 0.973 0.708
O 0.851 0.782 0.759
O 0.854 0.066 0.193
O 0.934 0.243 0.383
O 0.651 0.194 0.055
O 0.911 0.435 0.216
O 0.251 0.917 0.972
O 0.624 0.280 0.308
In has 5 or 6 O at 2.04–2.41 Å; Ag has 4 to 8 O at 2.23–2.85 Å (uncounted ones from 2.71); N has 3 O at 1.21–1.29 Å.
Volume 12.83 Å³/atom. Energy +1.7 meV/atom.
By those neighbours, the In polyhedra share corners and edges with one another and form sheets; the Ag polyhedra share corners and edges with one another and form sheets; no two N share an anion. All the bonds between cations and anions together form a three-dimensional network.

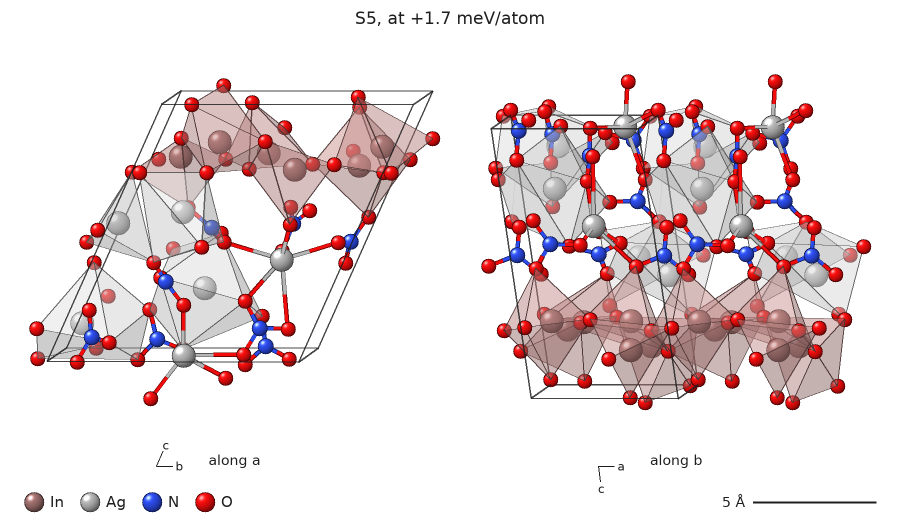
S5, at +1.7 meV/atom, seen along a (left) and along b (right), with its conventional cell outlined. Polyhedra are drawn round In and Ag where four to nine neighbours enclose it.

S6, with 52 atoms in the cell that was calculated:
P1; a 5.918, b 10.539, c 12.220, α 113.6, β 103.7, γ 91.4
In 0.635 0.601 0.225
In 0.716 0.867 0.168
In 0.270 0.099 0.250
In 0.651 0.221 0.163
In 0.155 0.407 0.265
In 0.208 0.767 0.265
Ag 0.645 0.862 0.631
Ag 0.910 0.156 0.415
Ag 0.309 0.855 0.870
Ag 0.296 0.296 0.757
Ag 0.723 0.435 0.465
Ag 0.867 0.478 0.988
N 0.484 0.133 0.531
N 0.594 0.116 0.886
N 0.150 0.203 0.971
N 0.027 0.824 0.497
N 0.280 0.599 0.553
N 0.362 0.595 0.957
N 0.869 0.839 0.934
N 0.832 0.397 0.701
O 0.869 0.678 0.149
O 0.526 0.131 0.432
O 0.536 0.031 0.168
O 0.573 0.236 0.896
O 0.288 0.159 0.548
O 0.330 0.717 0.026
O 0.638 0.112 0.605
O 0.720 0.098 0.977
O 0.557 0.811 0.280
O 0.068 0.952 0.272
O 0.116 0.320 0.046
O 0.212 0.844 0.466
O 0.051 0.155 0.861
O 0.994 0.914 0.592
O 0.046 0.911 0.015
O 0.890 0.713 0.434
O 0.994 0.218 0.255
O 0.481 0.626 0.545
O 0.318 0.578 0.264
O 0.421 0.510 0.006
O 0.150 0.488 0.468
O 0.490 0.012 0.791
O 0.203 0.674 0.639
O 0.333 0.560 0.846
O 0.449 0.302 0.289
O 0.793 0.424 0.200
O 0.862 0.792 0.823
O 0.947 0.378 0.621
O 0.690 0.810 0.965
O 0.932 0.380 0.797
O 0.291 0.135 0.014
O 0.633 0.428 0.685
In has 5 or 6 O at 2.03–2.44 Å; Ag has 3 to 7 O at 2.24–2.81 Å (uncounted ones from 2.71); N has 3 O at 1.22–1.29 Å.
Volume 12.94 Å³/atom. Energy +2.0 meV/atom.
By those neighbours, the In polyhedra share corners and edges with one another and form sheets; the Ag polyhedra share corners and edges with one another and form chains; no two N share an anion. All the bonds between cations and anions together form a three-dimensional network.

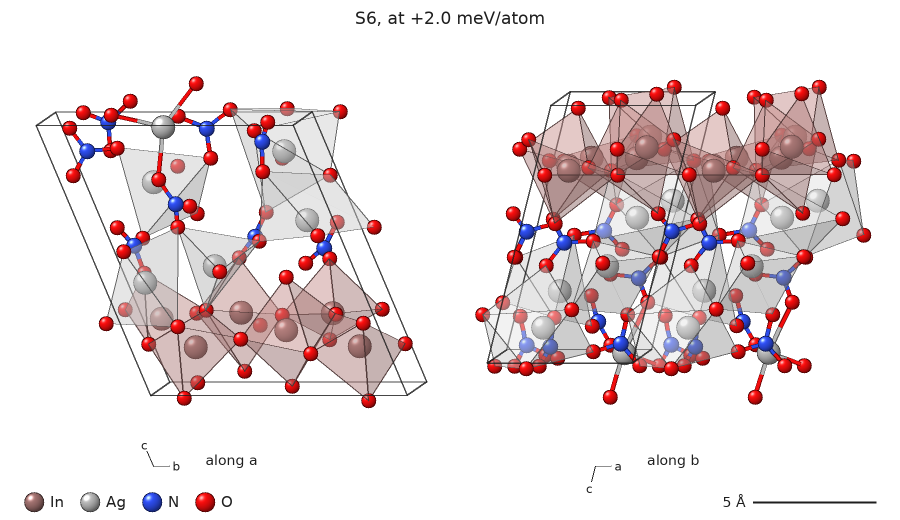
S6, at +2.0 meV/atom, seen along a (left) and along b (right), with its conventional cell outlined. Polyhedra are drawn round In and Ag where four to nine neighbours enclose it.

S7, with 52 atoms in the cell that was calculated:
P1; a 6.791, b 9.349, c 10.568, α 84.2, β 81.4, γ 79.0
In 0.091 0.261 0.585
In 0.758 0.548 0.632
In 0.925 0.905 0.621
In 0.597 0.266 0.551
In 0.257 0.546 0.641
In 0.426 0.905 0.617
Ag 0.879 0.455 0.279
Ag 0.038 0.361 0.928
Ag 0.542 0.928 0.102
Ag 0.333 0.457 0.277
Ag 0.549 0.367 0.916
Ag 0.982 0.917 0.112
N 0.149 0.161 0.231
N 0.193 0.608 0.016
N 0.376 0.090 0.848
N 0.980 0.729 0.386
N 0.647 0.169 0.248
N 0.688 0.614 0.020
N 0.882 0.082 0.852
N 0.473 0.726 0.383
O 0.119 0.633 0.915
O 0.707 0.765 0.646
O 0.920 0.709 0.285
O 0.145 0.043 0.587
O 0.213 0.032 0.204
O 0.997 0.852 0.410
O 0.237 0.475 0.063
O 0.731 0.700 0.090
O 0.881 0.952 0.835
O 0.439 0.120 0.945
O 0.014 0.442 0.712
O 0.024 0.242 0.167
O 0.027 0.618 0.463
O 0.839 0.370 0.505
O 0.308 0.192 0.771
O 0.209 0.210 0.322
O 0.617 0.654 0.920
O 0.208 0.764 0.648
O 0.405 0.707 0.285
O 0.644 0.048 0.588
O 0.742 0.049 0.281
O 0.487 0.852 0.406
O 0.720 0.478 0.059
O 0.227 0.706 0.076
O 0.380 0.959 0.829
O 0.933 0.112 0.953
O 0.525 0.437 0.703
O 0.573 0.192 0.146
O 0.530 0.616 0.458
O 0.319 0.374 0.511
O 0.830 0.184 0.770
O 0.623 0.274 0.321
In has 4 to 6 O at 2.00–2.40 Å (uncounted ones from 2.49); Ag has 4 to 7 O at 2.27–2.71 Å (uncounted ones from 2.80); N has 3 O at 1.22–1.29 Å.
Volume 12.49 Å³/atom. Energy +2.5 meV/atom.
By those neighbours, the In polyhedra share corners and edges with one another and form sheets; the Ag polyhedra share corners and edges with one another and form sheets; no two N share an anion. All the bonds between cations and anions together form a three-dimensional network.

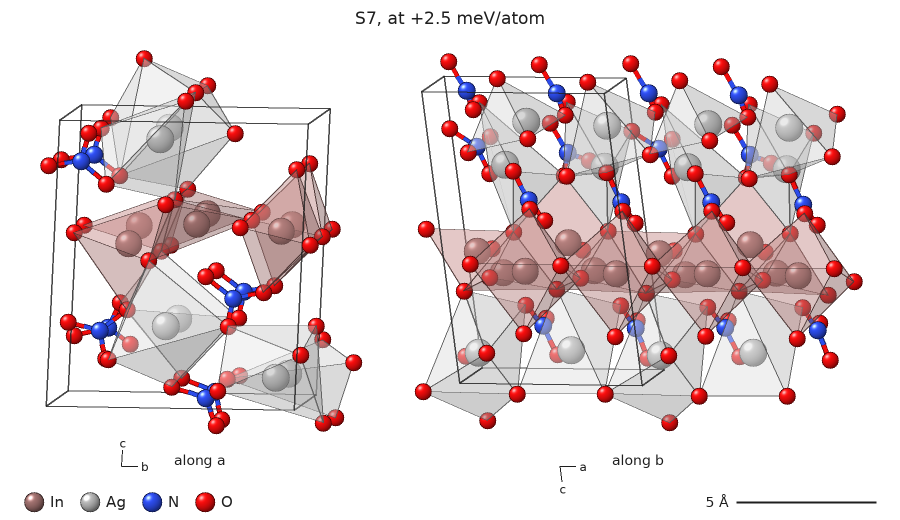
S7, at +2.5 meV/atom, seen along a (left) and along b (right), with its conventional cell outlined. Polyhedra are drawn round In and Ag.

S8, with 52 atoms in the cell that was calculated:
P1; a 5.939, b 10.486, c 11.515, α 70.1, β 83.5, γ 88.9
In 0.640 0.611 0.786
In 0.746 0.295 0.847
In 0.272 0.134 0.769
In 0.680 0.936 0.854
In 0.150 0.838 0.750
In 0.196 0.484 0.739
Ag 0.461 0.077 0.176
Ag 0.042 0.485 0.283
Ag 0.872 0.200 0.597
Ag 0.455 0.680 0.379
Ag 0.650 0.982 0.544
Ag 0.899 0.544 0.031
N 0.405 0.345 0.489
N 0.730 0.813 0.139
N 0.254 0.765 0.050
N 0.927 0.626 0.507
N 0.159 0.895 0.462
N 0.385 0.408 0.045
N 0.018 0.130 0.067
N 0.733 0.246 0.304
O 0.902 0.473 0.858
O 0.475 0.246 0.577
O 0.569 0.130 0.845
O 0.657 0.862 0.220
O 0.207 0.341 0.466
O 0.446 0.313 0.007
O 0.537 0.439 0.429
O 0.707 0.690 0.158
O 0.533 0.440 0.743
O 0.062 0.301 0.735
O 0.172 0.727 0.972
O 0.123 0.585 0.539
O 0.206 0.706 0.163
O 0.877 0.623 0.408
O 0.161 0.111 0.988
O 0.795 0.672 0.574
O 0.996 0.018 0.762
O 0.366 0.871 0.461
O 0.318 0.671 0.738
O 0.482 0.523 0.997
O 0.058 0.930 0.552
O 0.829 0.891 0.037
O 0.050 0.887 0.382
O 0.226 0.389 0.129
O 0.439 0.962 0.728
O 0.809 0.762 0.819
O 0.057 0.104 0.175
O 0.885 0.256 0.369
O 0.824 0.177 0.038
O 0.703 0.339 0.207
O 0.386 0.866 0.013
O 0.610 0.140 0.340
In has 5 or 6 O at 2.03–2.47 Å (uncounted ones from 2.47); Ag has 4 to 7 O at 2.28–2.88 Å (uncounted ones from 2.93); N has 3 O at 1.22–1.29 Å.
Volume 12.88 Å³/atom. Energy +2.6 meV/atom.
By those neighbours, the In polyhedra share corners and edges with one another and form sheets; the Ag polyhedra share corners and edges with one another and form isolated groups; no two N share an anion. All the bonds between cations and anions together form a three-dimensional network.

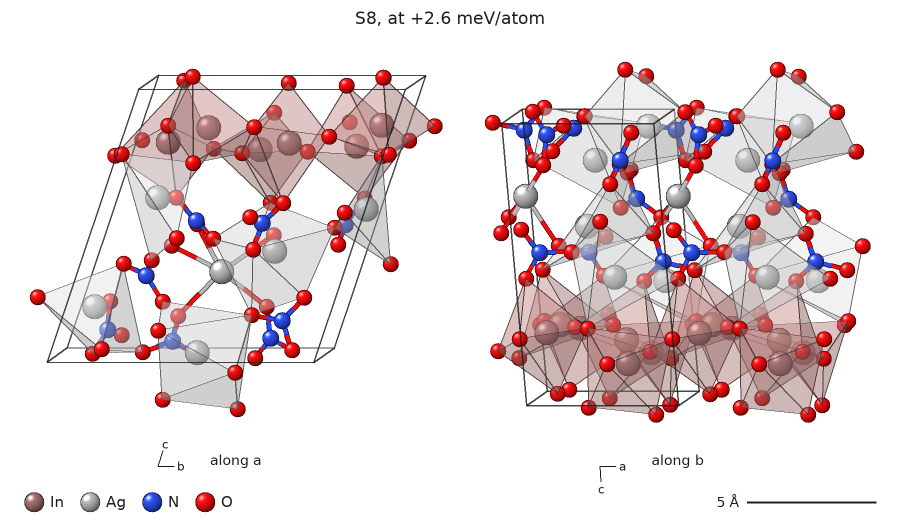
S8, at +2.6 meV/atom, seen along a (left) and along b (right), with its conventional cell outlined. Polyhedra are drawn round In and Ag where four to nine neighbours enclose it.

S9, with 52 atoms in the cell that was calculated:
P1; a 5.819, b 10.534, c 12.567, α 114.2, β 98.7, γ 91.0
In 0.656 0.609 0.225
In 0.731 0.879 0.172
In 0.277 0.119 0.258
In 0.662 0.224 0.146
In 0.159 0.409 0.250
In 0.217 0.778 0.262
Ag 0.662 0.763 0.665
Ag 0.907 0.079 0.447
Ag 0.310 0.913 0.958
Ag 0.330 0.331 0.766
Ag 0.724 0.412 0.451
Ag 0.915 0.476 0.004
N 0.467 0.165 0.524
N 0.642 0.120 0.874
N 0.182 0.199 0.943
N 0.958 0.804 0.476
N 0.228 0.574 0.523
N 0.363 0.613 0.982
N 0.814 0.810 0.909
N 0.785 0.430 0.701
O 0.894 0.691 0.152
O 0.521 0.140 0.421
O 0.528 0.030 0.152
O 0.627 0.027 0.774
O 0.274 0.209 0.544
O 0.369 0.740 0.058
O 0.612 0.148 0.597
O 0.594 0.241 0.894
O 0.574 0.827 0.292
O 0.073 0.966 0.272
O 0.091 0.279 0.902
O 0.116 0.860 0.445
O 0.189 0.075 0.878
O 0.885 0.873 0.566
O 0.904 0.863 0.018
O 0.882 0.679 0.411
O 0.993 0.218 0.228
O 0.414 0.613 0.502
O 0.316 0.580 0.244
O 0.467 0.528 0.014
O 0.110 0.465 0.439
O 0.710 0.090 0.964
O 0.157 0.634 0.616
O 0.251 0.577 0.882
O 0.461 0.309 0.281
O 0.810 0.424 0.175
O 0.941 0.805 0.836
O 0.964 0.382 0.664
O 0.607 0.763 0.875
O 0.747 0.446 0.801
O 0.271 0.246 0.053
O 0.631 0.462 0.635
In has 5 or 6 O at 2.04–2.46 Å (uncounted ones from 2.49); Ag has 3 to 8 O at 2.26–2.95 Å (uncounted ones from 2.75); N has 3 O at 1.21–1.30 Å.
Volume 13.30 Å³/atom. Energy +2.9 meV/atom.
By those neighbours, the In polyhedra share corners and edges with one another and form sheets; the Ag polyhedra share corners and edges with one another and form isolated groups and chains; no two N share an anion. All the bonds between cations and anions together form a three-dimensional network.

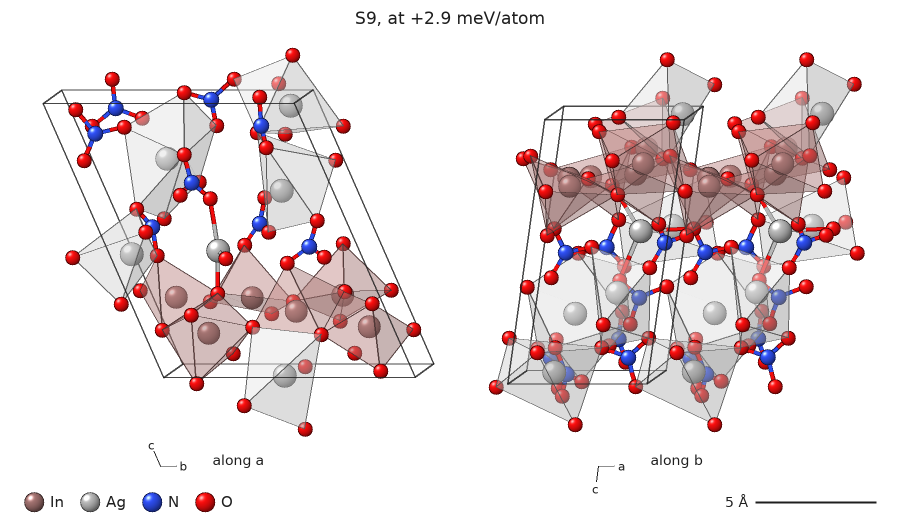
S9, at +2.9 meV/atom, seen along a (left) and along b (right), with its conventional cell outlined. Polyhedra are drawn round In and Ag where four to nine neighbours enclose it.

S10, with 26 atoms in the cell that was calculated:
P1; a 3.389, b 9.316, c 10.564, α 93.0, β 98.7, γ 99.7
In 0.544 0.738 0.566
In 0.937 0.454 0.634
In 0.246 0.097 0.622
Ag 0.810 0.543 0.274
Ag 0.549 0.636 0.919
Ag 0.995 0.075 0.104
N 0.551 0.831 0.240
N 0.010 0.391 0.018
N 0.163 0.915 0.852
N 0.319 0.270 0.385
O 0.116 0.354 0.917
O 0.822 0.238 0.649
O 0.461 0.288 0.284
O 0.666 0.957 0.590
O 0.528 0.964 0.241
O 0.168 0.146 0.410
O 0.077 0.527 0.059
O 0.835 0.303 0.085
O 0.284 0.046 0.834
O 0.032 0.884 0.953
O 0.521 0.564 0.705
O 0.702 0.772 0.156
O 0.326 0.382 0.460
O 0.965 0.628 0.505
O 0.175 0.814 0.771
O 0.422 0.757 0.327
In has 4 or 6 O at 2.00–2.30 Å; Ag has 4 to 7 O at 2.29–2.93 Å (uncounted ones from 2.77); N has 3 O at 1.23–1.29 Å.
Volume 12.46 Å³/atom. Energy +2.9 meV/atom.
By those neighbours, the In polyhedra share corners and edges with one another and form sheets; the Ag polyhedra share corners and edges with one another and form sheets; no two N share an anion. All the bonds between cations and anions together form a three-dimensional network.

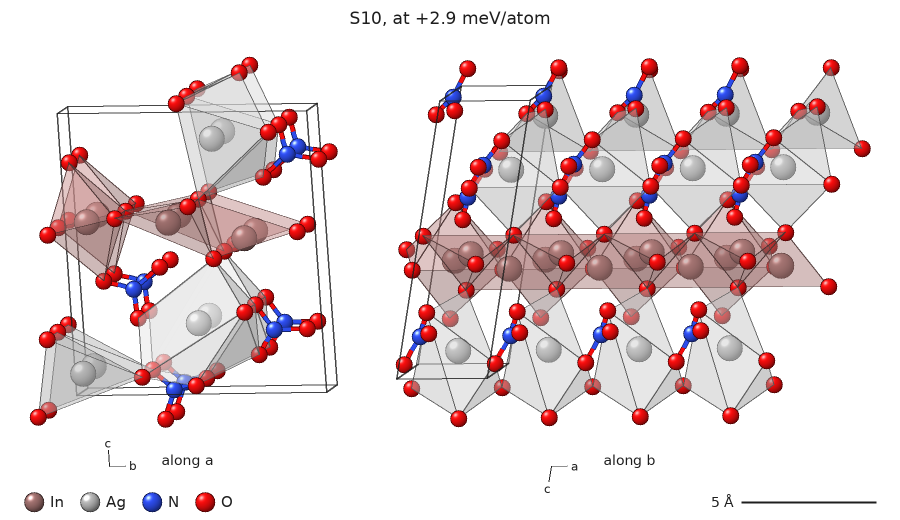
S10, at +2.9 meV/atom, seen along a (left) and along b (right), with its conventional cell outlined. Polyhedra are drawn round In and Ag.

S11, with 52 atoms in the cell that was calculated:
P1; a 5.818, b 10.591, c 12.392, α 114.6, β 100.0, γ 90.4
In 0.659 0.604 0.218
In 0.745 0.881 0.177
In 0.291 0.122 0.274
In 0.674 0.226 0.159
In 0.174 0.420 0.275
In 0.226 0.776 0.262
Ag 0.693 0.718 0.636
Ag 0.922 0.116 0.665
Ag 0.317 0.912 0.960
Ag 0.337 0.333 0.768
Ag 0.827 0.325 0.442
Ag 0.958 0.469 0.018
N 0.433 0.163 0.515
N 0.666 0.127 0.885
N 0.185 0.187 0.933
N 0.972 0.812 0.473
N 0.192 0.605 0.559
N 0.371 0.609 0.970
N 0.815 0.809 0.902
N 0.784 0.415 0.700
O 0.900 0.686 0.149
O 0.556 0.115 0.435
O 0.538 0.033 0.158
O 0.676 0.038 0.784
O 0.245 0.208 0.491
O 0.377 0.734 0.046
O 0.503 0.163 0.616
O 0.606 0.245 0.905
O 0.581 0.817 0.287
O 0.092 0.957 0.261
O 0.086 0.267 0.891
O 0.130 0.876 0.453
O 0.205 0.067 0.862
O 0.874 0.873 0.559
O 0.900 0.862 0.014
O 0.916 0.685 0.406
O 0.001 0.238 0.266
O 0.299 0.531 0.477
O 0.324 0.576 0.247
O 0.462 0.521 0.006
O 0.997 0.561 0.564
O 0.724 0.095 0.975
O 0.286 0.721 0.635
O 0.274 0.572 0.865
O 0.467 0.307 0.290
O 0.823 0.423 0.184
O 0.950 0.802 0.832
O 0.940 0.338 0.652
O 0.608 0.764 0.862
O 0.775 0.450 0.807
O 0.259 0.231 0.045
O 0.638 0.450 0.633
In has 5 or 6 O at 2.03–2.45 Å (uncounted ones from 2.51); Ag has 4 to 7 O at 2.26–2.84 Å (uncounted ones from 2.82); N has 3 O at 1.22–1.29 Å.
Volume 13.10 Å³/atom. Energy +3.1 meV/atom.
By those neighbours, the In polyhedra share corners and edges with one another and form sheets; the Ag polyhedra share corners and edges with one another and form sheets; no two N share an anion. All the bonds between cations and anions together form a three-dimensional network.

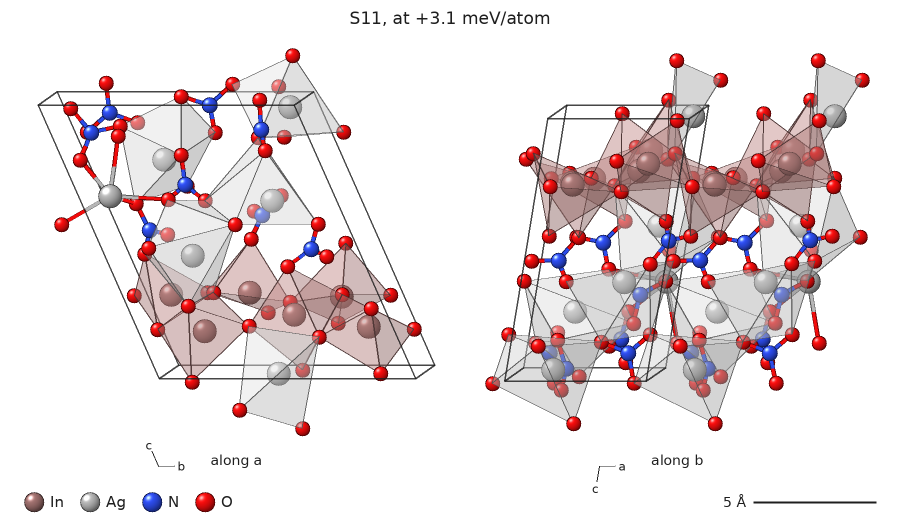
S11, at +3.1 meV/atom, seen along a (left) and along b (right), with its conventional cell outlined. Polyhedra are drawn round In and Ag where four to nine neighbours enclose it.

S12, with 52 atoms in the cell that was calculated:
P1; a 5.863, b 10.565, c 12.354, α 112.9, β 97.8, γ 91.6
In 0.679 0.604 0.234
In 0.764 0.878 0.183
In 0.302 0.111 0.261
In 0.694 0.215 0.151
In 0.180 0.402 0.250
In 0.239 0.767 0.257
Ag 0.654 0.765 0.658
Ag 0.849 0.113 0.600
Ag 0.310 0.897 0.960
Ag 0.309 0.339 0.787
Ag 0.734 0.400 0.448
Ag 0.914 0.472 0.997
N 0.364 0.168 0.519
N 0.692 0.126 0.877
N 0.222 0.213 0.970
N 0.970 0.810 0.479
N 0.233 0.563 0.524
N 0.374 0.611 0.983
N 0.818 0.810 0.899
N 0.769 0.434 0.711
O 0.911 0.683 0.155
O 0.501 0.140 0.442
O 0.563 0.025 0.158
O 0.676 0.039 0.775
O 0.162 0.184 0.493
O 0.390 0.735 0.059
O 0.448 0.176 0.621
O 0.639 0.246 0.898
O 0.594 0.817 0.296
O 0.107 0.947 0.256
O 0.187 0.331 0.040
O 0.128 0.861 0.446
O 0.150 0.170 0.863
O 0.884 0.883 0.567
O 0.902 0.845 0.007
O 0.899 0.684 0.425
O 0.027 0.207 0.219
O 0.416 0.605 0.502
O 0.338 0.576 0.251
O 0.477 0.523 0.011
O 0.119 0.456 0.441
O 0.769 0.094 0.964
O 0.162 0.619 0.618
O 0.253 0.578 0.885
O 0.479 0.300 0.281
O 0.826 0.420 0.186
O 0.952 0.809 0.828
O 0.929 0.359 0.676
O 0.609 0.775 0.861
O 0.732 0.474 0.815
O 0.336 0.140 0.013
O 0.642 0.468 0.639
In has 5 or 6 O at 2.02–2.42 Å; Ag has 3 to 7 O at 2.23–2.74 Å; N has 3 O at 1.21–1.29 Å.
Volume 13.38 Å³/atom. Energy +3.2 meV/atom.
By those neighbours, the In polyhedra share corners and edges with one another and form sheets; the Ag polyhedra share corners and faces with one another and form isolated groups and chains; no two N share an anion. All the bonds between cations and anions together form a three-dimensional network.

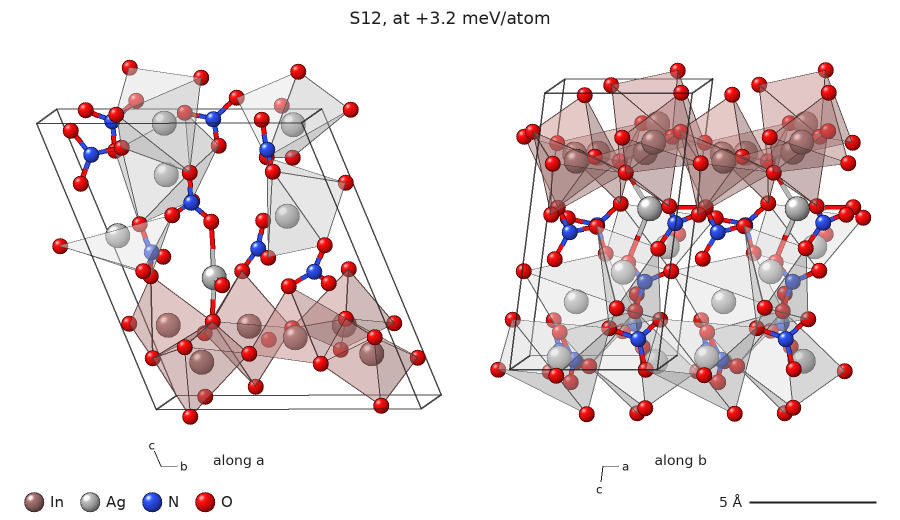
S12, at +3.2 meV/atom, seen along a (left) and along b (right), with its conventional cell outlined. Polyhedra are drawn round In and Ag where four to nine neighbours enclose it.

S13, with 52 atoms in the cell that was calculated:
P1; a 5.826, b 10.538, c 12.558, α 114.6, β 99.2, γ 90.6
In 0.655 0.609 0.228
In 0.731 0.873 0.171
In 0.280 0.112 0.254
In 0.665 0.223 0.151
In 0.160 0.411 0.260
In 0.215 0.777 0.267
Ag 0.675 0.781 0.662
Ag 0.927 0.161 0.424
Ag 0.310 0.907 0.955
Ag 0.332 0.316 0.763
Ag 0.716 0.424 0.454
Ag 0.928 0.475 0.010
N 0.486 0.151 0.522
N 0.647 0.126 0.881
N 0.179 0.193 0.945
N 0.974 0.815 0.481
N 0.230 0.583 0.533
N 0.373 0.606 0.977
N 0.810 0.804 0.902
N 0.794 0.418 0.695
O 0.896 0.686 0.154
O 0.524 0.139 0.419
O 0.533 0.028 0.150
O 0.634 0.037 0.780
O 0.290 0.181 0.548
O 0.380 0.736 0.048
O 0.646 0.135 0.589
O 0.592 0.247 0.905
O 0.567 0.823 0.287
O 0.071 0.962 0.267
O 0.087 0.275 0.906
O 0.135 0.865 0.449
O 0.195 0.071 0.877
O 0.912 0.886 0.575
O 0.897 0.851 0.012
O 0.885 0.690 0.416
O 0.991 0.222 0.247
O 0.416 0.619 0.510
O 0.318 0.578 0.250
O 0.470 0.524 0.016
O 0.109 0.473 0.449
O 0.720 0.093 0.969
O 0.161 0.647 0.625
O 0.268 0.564 0.875
O 0.459 0.307 0.283
O 0.813 0.423 0.183
O 0.942 0.802 0.833
O 0.973 0.375 0.654
O 0.603 0.760 0.864
O 0.769 0.430 0.796
O 0.260 0.237 0.057
O 0.630 0.449 0.633
In has 5 or 6 O at 2.04–2.50 Å; Ag has 4 to 6 O at 2.25–2.79 Å (uncounted ones from 2.73); N has 3 O at 1.21–1.30 Å.
Volume 13.26 Å³/atom. Energy +3.7 meV/atom.
By those neighbours, the In polyhedra share corners and edges with one another and form sheets; the Ag polyhedra share corners and edges with one another and form isolated groups and chains; no two N share an anion. All the bonds between cations and anions together form a three-dimensional network.

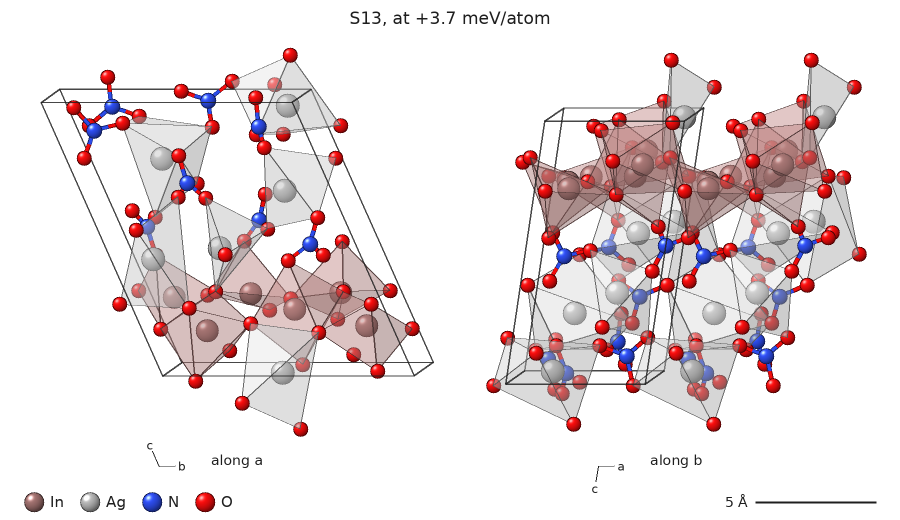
S13, at +3.7 meV/atom, seen along a (left) and along b (right), with its conventional cell outlined. Polyhedra are drawn round In and Ag.

S14, with 52 atoms in the cell that was calculated:
P1; a 5.870, b 10.557, c 12.351, α 114.8, β 98.3, γ 92.3
In 0.672 0.604 0.233
In 0.754 0.886 0.192
In 0.287 0.117 0.264
In 0.674 0.214 0.145
In 0.175 0.398 0.242
In 0.229 0.767 0.250
Ag 0.704 0.738 0.659
Ag 0.619 0.957 0.524
Ag 0.320 0.902 0.963
Ag 0.273 0.335 0.765
Ag 0.743 0.399 0.456
Ag 0.902 0.460 0.001
N 0.389 0.185 0.512
N 0.649 0.104 0.860
N 0.196 0.187 0.940
N 0.020 0.804 0.488
N 0.244 0.570 0.520
N 0.360 0.607 0.985
N 0.822 0.804 0.913
N 0.757 0.433 0.705
O 0.891 0.687 0.155
O 0.522 0.133 0.433
O 0.544 0.025 0.158
O 0.643 0.006 0.759
O 0.222 0.240 0.487
O 0.380 0.733 0.072
O 0.439 0.176 0.609
O 0.600 0.221 0.874
O 0.589 0.827 0.311
O 0.099 0.956 0.273
O 0.088 0.262 0.900
O 0.186 0.840 0.450
O 0.201 0.062 0.876
O 0.978 0.881 0.589
O 0.910 0.861 0.024
O 0.899 0.688 0.425
O 0.010 0.204 0.212
O 0.429 0.608 0.496
O 0.326 0.570 0.235
O 0.461 0.516 0.006
O 0.113 0.467 0.433
O 0.712 0.080 0.954
O 0.186 0.628 0.618
O 0.239 0.582 0.888
O 0.475 0.306 0.283
O 0.822 0.418 0.177
O 0.952 0.796 0.839
O 0.923 0.374 0.661
O 0.616 0.758 0.877
O 0.726 0.454 0.809
O 0.302 0.243 0.051
O 0.611 0.469 0.641
In has 5 or 6 O at 2.04–2.42 Å (uncounted ones from 2.48); Ag has 3 to 6 O at 2.26–2.78 Å (uncounted ones from 2.73); N has 3 O at 1.21–1.30 Å.
Volume 13.14 Å³/atom. Energy +4.0 meV/atom.
By those neighbours, the In polyhedra share corners and edges with one another and form sheets; the Ag polyhedra share corners and edges with one another and form isolated groups and chains; no two N share an anion. All the bonds between cations and anions together form a three-dimensional network.

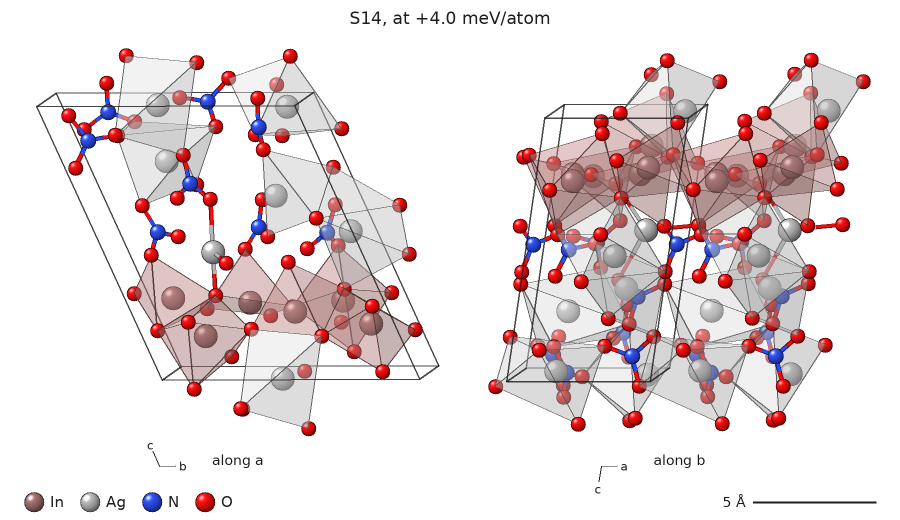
S14, at +4.0 meV/atom, seen along a (left) and along b (right), with its conventional cell outlined. Polyhedra are drawn round In and Ag where four to nine neighbours enclose it.

S15, with 52 atoms in the cell that was calculated:
P1; a 6.040, b 10.394, c 12.019, α 113.7, β 100.6, γ 90.9
In 0.643 0.626 0.248
In 0.744 0.908 0.200
In 0.266 0.114 0.250
In 0.649 0.232 0.158
In 0.141 0.412 0.251
In 0.197 0.767 0.244
Ag 0.617 0.810 0.678
Ag 0.116 0.088 0.521
Ag 0.302 0.886 0.932
Ag 0.453 0.355 0.757
Ag 0.714 0.428 0.460
Ag 0.836 0.485 0.991
N 0.626 0.134 0.479
N 0.567 0.123 0.864
N 0.128 0.203 0.971
N 0.932 0.812 0.511
N 0.223 0.578 0.545
N 0.329 0.600 0.972
N 0.828 0.819 0.934
N 0.922 0.380 0.702
O 0.858 0.700 0.159
O 0.752 0.137 0.408
O 0.518 0.030 0.147
O 0.491 0.135 0.766
O 0.424 0.168 0.459
O 0.234 0.704 0.036
O 0.693 0.104 0.567
O 0.624 0.233 0.965
O 0.541 0.834 0.288
O 0.087 0.969 0.287
O 0.112 0.333 0.036
O 0.073 0.834 0.454
O 0.021 0.143 0.865
O 0.936 0.893 0.619
O 0.923 0.906 0.042
O 0.786 0.706 0.457
O 0.983 0.211 0.215
O 0.423 0.602 0.538
O 0.311 0.591 0.266
O 0.441 0.529 0.021
O 0.097 0.479 0.451
O 0.593 0.005 0.865
O 0.146 0.646 0.637
O 0.307 0.570 0.860
O 0.437 0.311 0.285
O 0.792 0.442 0.205
O 0.924 0.797 0.846
O 0.066 0.349 0.635
O 0.641 0.756 0.918
O 0.960 0.371 0.803
O 0.262 0.140 0.021
O 0.736 0.417 0.663
In has 5 or 6 O at 2.04–2.37 Å; Ag has 4 or 6 O at 2.27–2.73 Å (uncounted ones from 2.78); N has 3 O at 1.21–1.28 Å.
Volume 12.99 Å³/atom. Energy +4.0 meV/atom.
By those neighbours, the In polyhedra share corners and edges with one another and form sheets; the Ag polyhedra share corners with one another and form isolated groups and chains; no two N share an anion. All the bonds between cations and anions together form a three-dimensional network.

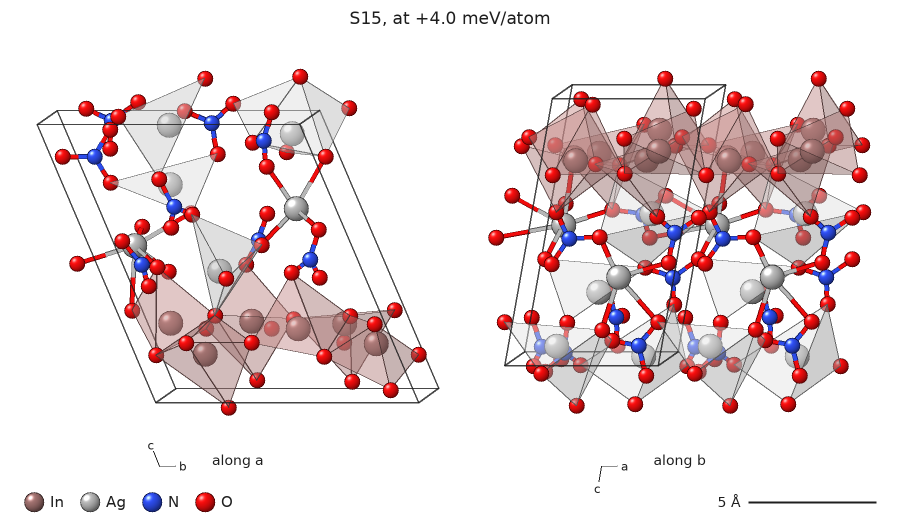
S15, at +4.0 meV/atom, seen along a (left) and along b (right), with its conventional cell outlined. Polyhedra are drawn round In and Ag where four to nine neighbours enclose it.

S16, with 26 atoms in the cell that was calculated:
P1; a 3.391, b 9.199, c 10.958, α 92.9, β 98.2, γ 100.1
In 0.544 0.740 0.550
In 0.925 0.450 0.607
In 0.255 0.098 0.634
Ag 0.844 0.559 0.275
Ag 0.559 0.613 0.883
Ag 0.980 0.087 0.083
N 0.562 0.848 0.234
N 0.029 0.402 0.040
N 0.147 0.907 0.848
N 0.298 0.249 0.388
O 0.107 0.306 0.969
O 0.833 0.240 0.658
O 0.416 0.261 0.289
O 0.671 0.956 0.598
O 0.543 0.980 0.218
O 0.154 0.128 0.424
O 0.119 0.538 0.023
O 0.860 0.367 0.131
O 0.280 0.041 0.834
O 0.999 0.874 0.943
O 0.510 0.562 0.677
O 0.704 0.772 0.161
O 0.327 0.368 0.460
O 0.962 0.631 0.486
O 0.167 0.807 0.770
O 0.430 0.791 0.326
In has 4 to 6 O at 1.98–2.38 Å (uncounted ones from 2.42); Ag has 4 to 6 O at 2.26–2.78 Å (uncounted ones from 2.82); N has 3 O at 1.21–1.30 Å.
Volume 12.77 Å³/atom. Energy +4.0 meV/atom.
By those neighbours, the In polyhedra share corners and edges with one another and form sheets; the Ag polyhedra share corners with one another and form chains; no two N share an anion. All the bonds between cations and anions together form a three-dimensional network.

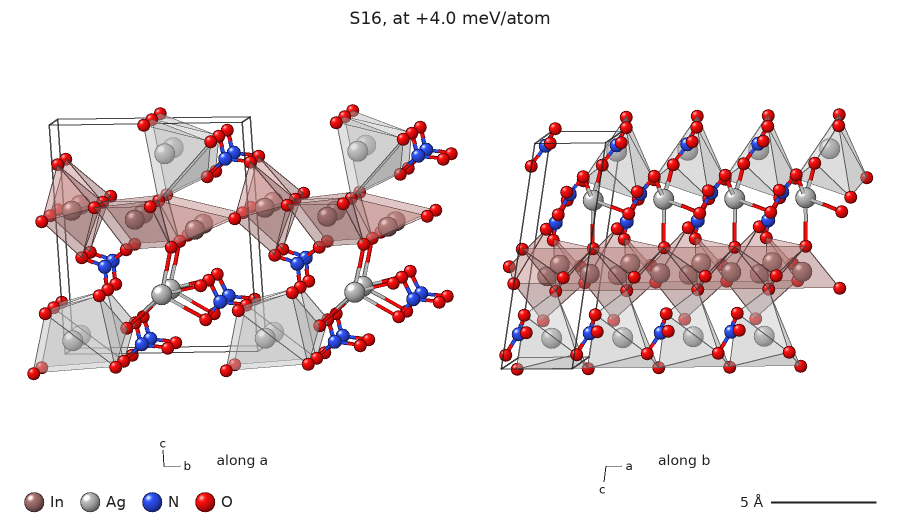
S16, at +4.0 meV/atom, seen along a (left) and along b (right), with its conventional cell outlined. Polyhedra are drawn round In and Ag where four to nine neighbours enclose it.

S17, with 52 atoms in the cell that was calculated:
P1; a 5.955, b 10.283, c 11.981, α 67.4, β 80.1, γ 89.5
In 0.713 0.617 0.740
In 0.760 0.279 0.853
In 0.320 0.148 0.737
In 0.729 0.945 0.806
In 0.213 0.854 0.709
In 0.235 0.466 0.792
Ag 0.646 0.753 0.331
Ag 0.940 0.286 0.585
Ag 0.305 0.017 0.069
Ag 0.164 0.520 0.270
Ag 0.768 0.000 0.516
Ag 0.753 0.464 0.055
N 0.509 0.411 0.490
N 0.612 0.753 0.090
N 0.140 0.747 0.019
N 0.002 0.673 0.499
N 0.300 0.944 0.418
N 0.269 0.349 0.082
N 0.825 0.098 0.087
N 0.826 0.284 0.331
O 0.892 0.465 0.866
O 0.545 0.285 0.562
O 0.564 0.108 0.854
O 0.632 0.864 0.106
O 0.318 0.435 0.463
O 0.373 0.380 0.970
O 0.669 0.500 0.452
O 0.585 0.637 0.177
O 0.575 0.428 0.736
O 0.104 0.303 0.749
O 0.162 0.854 0.919
O 0.121 0.617 0.579
O 0.114 0.628 0.021
O 0.068 0.699 0.389
O 0.972 0.113 0.992
O 0.802 0.707 0.534
O 0.041 0.047 0.713
O 0.483 0.886 0.440
O 0.372 0.668 0.751
O 0.369 0.385 0.150
O 0.161 0.948 0.512
O 0.624 0.757 0.981
O 0.249 0.993 0.317
O 0.082 0.286 0.118
O 0.494 0.987 0.689
O 0.870 0.787 0.750
O 0.854 0.025 0.189
O 0.977 0.249 0.397
O 0.648 0.168 0.066
O 0.825 0.411 0.259
O 0.146 0.766 0.116
O 0.682 0.195 0.336
In has 5 or 6 O at 2.04–2.40 Å (uncounted ones from 2.48); Ag has 5 to 8 O at 2.27–2.85 Å (uncounted ones from 2.78); N has 3 O at 1.20–1.29 Å.
Volume 12.80 Å³/atom. Energy +4.1 meV/atom.
By those neighbours, the In polyhedra share corners and edges with one another and form sheets; the Ag polyhedra share corners and edges with one another and form sheets; no two N share an anion. All the bonds between cations and anions together form a three-dimensional network.

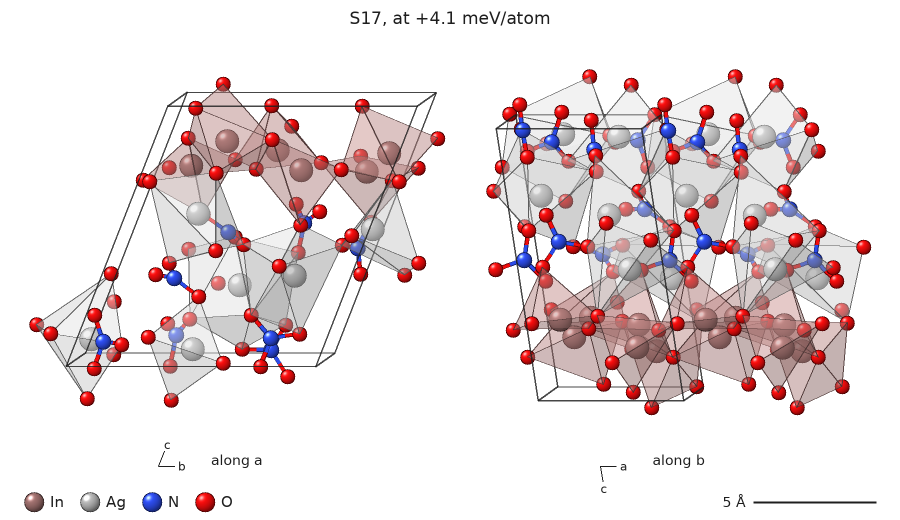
S17, at +4.1 meV/atom, seen along a (left) and along b (right), with its conventional cell outlined. Polyhedra are drawn round In and Ag.

S18, with 52 atoms in the cell that was calculated:
P1; a 6.013, b 10.323, c 11.577, α 70.3, β 78.7, γ 88.9
In 0.683 0.627 0.760
In 0.740 0.294 0.855
In 0.293 0.153 0.750
In 0.708 0.960 0.816
In 0.193 0.859 0.722
In 0.205 0.472 0.815
Ag 0.746 0.803 0.300
Ag 0.928 0.310 0.590
Ag 0.322 0.021 0.089
Ag 0.234 0.530 0.262
Ag 0.729 0.014 0.521
Ag 0.751 0.444 0.089
N 0.501 0.402 0.497
N 0.601 0.743 0.073
N 0.124 0.773 0.030
N 0.936 0.664 0.517
N 0.267 0.929 0.409
N 0.273 0.319 0.088
N 0.843 0.106 0.076
N 0.861 0.287 0.333
O 0.859 0.477 0.884
O 0.533 0.285 0.578
O 0.539 0.126 0.861
O 0.581 0.685 0.189
O 0.311 0.422 0.469
O 0.213 0.294 0.996
O 0.663 0.485 0.449
O 0.549 0.683 0.007
O 0.545 0.441 0.755
O 0.083 0.314 0.757
O 0.201 0.868 0.927
O 0.024 0.602 0.609
O 0.031 0.668 0.031
O 0.031 0.679 0.409
O 0.948 0.087 0.980
O 0.744 0.713 0.539
O 0.026 0.050 0.721
O 0.342 0.902 0.510
O 0.340 0.671 0.772
O 0.347 0.439 0.067
O 0.066 0.953 0.407
O 0.676 0.869 0.025
O 0.403 0.930 0.312
O 0.260 0.227 0.188
O 0.475 0.991 0.699
O 0.851 0.798 0.758
O 0.884 0.046 0.180
O 0.975 0.236 0.415
O 0.688 0.194 0.063
O 0.923 0.406 0.252
O 0.149 0.789 0.130
O 0.691 0.226 0.328
In has 5 or 6 O at 2.04–2.42 Å (uncounted ones from 2.49); Ag has 4 to 9 O at 2.24–2.84 Å (uncounted ones from 2.70); N has 3 O at 1.22–1.29 Å.
Volume 12.74 Å³/atom. Energy +4.2 meV/atom.
By those neighbours, the In polyhedra share corners and edges with one another and form sheets; the Ag polyhedra share corners and edges with one another and form chains; no two N share an anion. All the bonds between cations and anions together form a three-dimensional network.

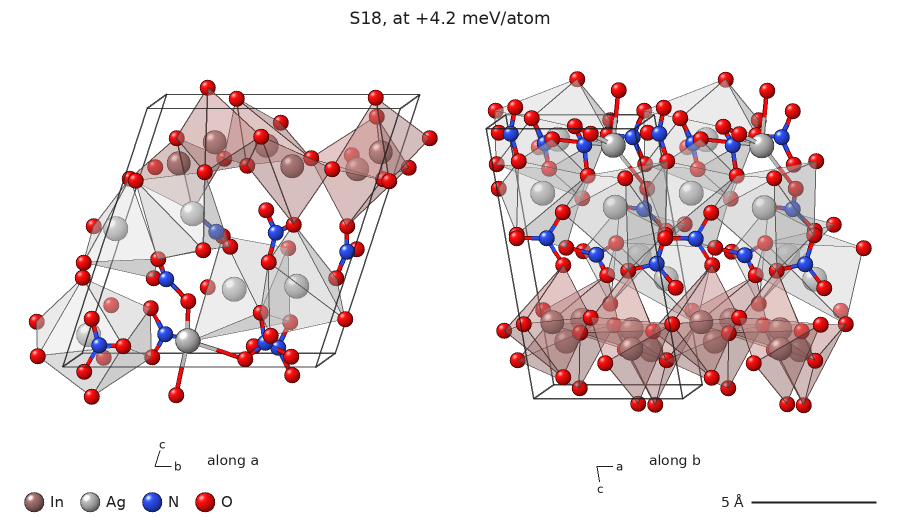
S18, at +4.2 meV/atom, seen along a (left) and along b (right), with its conventional cell outlined. Polyhedra are drawn round In and Ag where four to nine neighbours enclose it.

S19, with 52 atoms in the cell that was calculated:
P1; a 6.061, b 10.436, c 12.069, α 113.3, β 104.3, γ 91.3
In 0.647 0.615 0.250
In 0.741 0.900 0.205
In 0.285 0.114 0.274
In 0.659 0.228 0.176
In 0.158 0.406 0.262
In 0.200 0.761 0.253
Ag 0.673 0.862 0.657
Ag 0.567 0.539 0.788
Ag 0.320 0.892 0.905
Ag 0.250 0.138 0.646
Ag 0.765 0.432 0.468
Ag 0.826 0.474 0.001
N 0.621 0.129 0.517
N 0.579 0.129 0.880
N 0.146 0.211 0.972
N 0.010 0.827 0.510
N 0.284 0.602 0.557
N 0.298 0.619 0.974
N 0.854 0.846 0.943
N 0.961 0.395 0.715
O 0.853 0.690 0.167
O 0.419 0.159 0.478
O 0.522 0.035 0.169
O 0.548 0.243 0.875
O 0.664 0.116 0.618
O 0.167 0.686 0.034
O 0.761 0.118 0.457
O 0.707 0.121 0.976
O 0.544 0.820 0.286
O 0.088 0.954 0.276
O 0.110 0.330 0.043
O 0.172 0.832 0.465
O 0.037 0.151 0.862
O 0.003 0.925 0.610
O 0.025 0.932 0.011
O 0.854 0.723 0.460
O 0.003 0.216 0.242
O 0.482 0.624 0.550
O 0.323 0.582 0.268
O 0.423 0.543 0.009
O 0.145 0.500 0.467
O 0.474 0.016 0.788
O 0.220 0.675 0.649
O 0.296 0.630 0.873
O 0.461 0.312 0.303
O 0.796 0.432 0.207
O 0.829 0.777 0.829
O 0.101 0.353 0.653
O 0.697 0.823 0.990
O 0.987 0.393 0.818
O 0.303 0.154 0.019
O 0.786 0.442 0.668
In has 5 or 6 O at 2.03–2.41 Å; Ag has 2 to 6 O at 2.17–2.85 Å (uncounted ones from 2.71); N has 3 O at 1.21–1.29 Å.
Volume 12.95 Å³/atom. Energy +4.3 meV/atom.
By those neighbours, the In polyhedra share corners and edges with one another and form sheets; the Ag polyhedra share corners with one another and form chains; no two N share an anion. All the bonds between cations and anions together form a three-dimensional network.

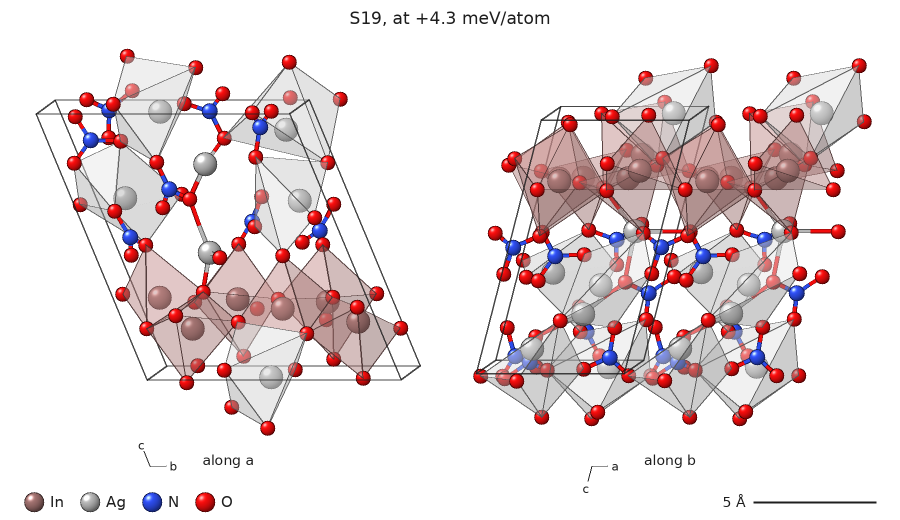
S19, at +4.3 meV/atom, seen along a (left) and along b (right), with its conventional cell outlined. Polyhedra are drawn round In and Ag where four to nine neighbours enclose it.

S20, with 52 atoms in the cell that was calculated:
P1; a 5.859, b 10.508, c 12.498, α 114.8, β 101.8, γ 90.1
In 0.618 0.599 0.208
In 0.703 0.863 0.150
In 0.258 0.099 0.238
In 0.641 0.221 0.147
In 0.141 0.410 0.262
In 0.184 0.770 0.259
Ag 0.696 0.779 0.658
Ag 0.889 0.152 0.400
Ag 0.377 0.805 0.833
Ag 0.251 0.271 0.740
Ag 0.671 0.416 0.459
Ag 0.933 0.460 0.008
N 0.460 0.153 0.518
N 0.616 0.116 0.870
N 0.162 0.179 0.937
N 0.975 0.817 0.479
N 0.208 0.588 0.537
N 0.392 0.584 0.942
N 0.935 0.852 0.939
N 0.837 0.468 0.709
O 0.864 0.676 0.137
O 0.505 0.122 0.413
O 0.530 0.033 0.154
O 0.579 0.016 0.770
O 0.267 0.201 0.535
O 0.375 0.715 0.996
O 0.604 0.139 0.596
O 0.559 0.235 0.885
O 0.526 0.807 0.257
O 0.045 0.954 0.257
O 0.044 0.250 0.890
O 0.130 0.868 0.446
O 0.189 0.057 0.876
O 0.935 0.886 0.579
O 0.095 0.928 0.021
O 0.871 0.697 0.410
O 0.979 0.220 0.243
O 0.377 0.637 0.515
O 0.295 0.574 0.246
O 0.411 0.510 0.000
O 0.088 0.478 0.452
O 0.712 0.097 0.964
O 0.151 0.641 0.635
O 0.382 0.530 0.833
O 0.442 0.305 0.282
O 0.787 0.420 0.179
O 0.959 0.800 0.833
O 0.935 0.368 0.643
O 0.743 0.823 0.960
O 0.887 0.514 0.820
O 0.255 0.240 0.051
O 0.683 0.522 0.658
In has 5 or 6 O at 2.04–2.44 Å (uncounted ones from 2.52); Ag has 3 to 5 O at 2.16–2.75 Å (uncounted ones from 2.73); N has 3 O at 1.21–1.29 Å.
Volume 13.09 Å³/atom. Energy +4.4 meV/atom.
By those neighbours, the In polyhedra share corners and edges with one another and form sheets; the Ag polyhedra share corners with one another and form isolated groups; no two N share an anion. All the bonds between cations and anions together form a three-dimensional network.

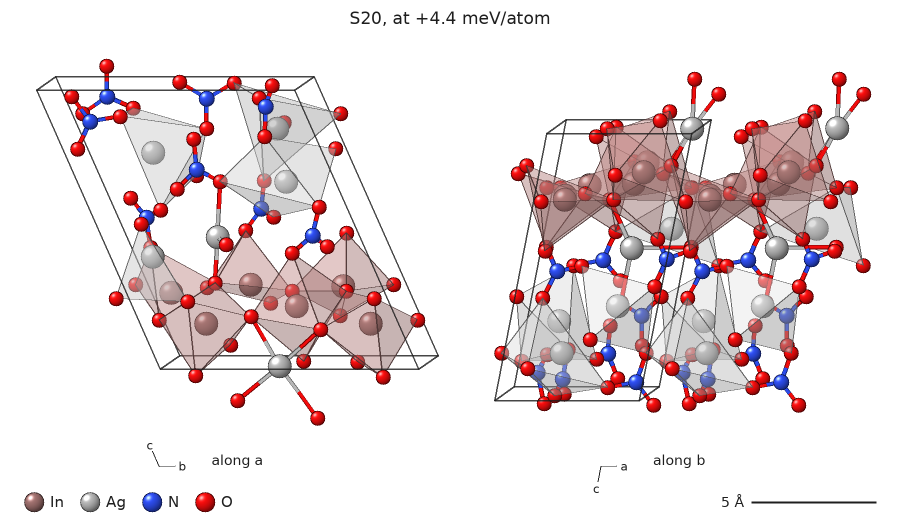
S20, at +4.4 meV/atom, seen along a (left) and along b (right), with its conventional cell outlined. Polyhedra are drawn round In and Ag where four to nine neighbours enclose it.

The lowest state's formation energy from the elements is -0.626 eV per atom. It lies at +61.5 meV/atom against the lowest mixture of the competing phases that were tried. At 0 K in this potential, In3Ag3N4O16 is unstable against decomposition into In2O3, AgNO3 and InN5O14. In this potential, at 100 K In3Ag3N4O16 is unstable, and would split into AgNO3, In2O3 and InN5O14; at 200 and 300 K it is unstable, and would split into AgNO3, In2O3, N2 gas and O2 gas; at 450 K it is unstable, and would split into InAgO2, N2 gas and O2 gas; at 600, 750 and 900 K it is unstable, and would split into Ag, In2O3, N2 gas and O2 gas.
